# The melt: density, structure, diffusion, conductivity and viscosity: LiPa2Cr6CuO24, polymorph S134

The nominal charges in LiPa2Cr6CuO24 are Li +1, Pa +5, Cr +6, Cu +1 and O -2.

Classical molecular dynamics of the melt in the open learned potential PET-MAD (pet-mad-s v1.6.0), which learned r²SCAN, with diffusion from mean squared displacements and viscosity from the Green–Kubo relation. A melt has no memory of a polymorph, so this holds for the composition. The box holds 136 atoms for 41 ps, so the melt cannot part into two liquids or lose a gas as a real one might, and diffusion in so small a box is somewhat too slow. The nuclei are classical, and the potential has no explicit electrons. PET-MAD has no spin–orbit coupling, and no bar covers that. The atomic mass is taken as 231 for Pa, and the heat and damage of radioactive decay are left out.

A box of 136 atoms was melted at 1680 K and drawn out into a cube. Copies were run at 1.05, 1.2 and 1.35 times 1120 K, a working value that was set from the runs on polymorph S134 and is not a melting point. Each settled for 6 ps and was measured for 10 ps at zero pressure, and then ran for 25 ps at its mean volume with a weak thermostat. The time step was 2 fs.

A run is left out if it swelled to over 2.5 times the volume of the crystal at rest, as when something boils off, or if its volume drifted steadily by over 6% from the first three tenths of the measured stretch to the last three. So is any run hotter than one that swelled.

| T (K) | Volume over the crystal's | Drift (%) | Kept |
| --- | --- | --- | --- |
| 1180 | 1.26 ± 0.04 | 6.0 | yes |
| 1340 | 1.37 ± 0.03 | 4.2 | yes |
| 1510 | 1.29 ± 0.02 | 0.8 | yes |

At 1180 and 1340 K the volume still changed by over 3%, so the values there are rough.

## Density and heat capacity

The enthalpy is measured from the crystal at rest, whose volume is 13.70 Å³ per atom. Errors are from five blocks, and are doubled, since a melt's blocks are correlated. The density is 1.66054 × 36.133/V, where 36.133 is the mean atomic mass.

| T set (K) | T found (K) | Enthalpy (meV/atom) | V (Å³/atom) | Density (g/cm³) |
| --- | --- | --- | --- | --- |
| 1180 | 1189 | 374.5 ± 7.7 | 17.25 ± 0.54 | 3.478 ± 0.108 |
| 1340 | 1252 | 400.3 ± 13.3 | 18.77 ± 0.42 | 3.197 ± 0.072 |
| 1510 | 1508 | 472.9 ± 18.5 | 17.69 ± 0.29 | 3.392 ± 0.057 |

A melt that is still settling, or boiling, shows a drift. These are successive tenths of each measured stretch, as the enthalpy and V.

| Tenth | 1180 K | 1340 K | 1510 K |
| --- | --- | --- | --- |
| 1 | 365.6, 17.49 | 429.4, 18.40 | 532.7, 18.49 |
| 2 | 378.2, 16.81 | 416.4, 18.23 | 479.1, 17.67 |
| 3 | 366.5, 16.65 | 400.0, 18.24 | 460.4, 17.50 |
| 4 | 370.0, 17.04 | 405.1, 18.68 | 454.0, 17.37 |
| 5 | 365.6, 16.54 | 387.1, 18.79 | 462.1, 17.42 |
| 6 | 373.4, 16.73 | 382.5, 18.70 | 476.5, 17.23 |
| 7 | 367.4, 17.27 | 389.3, 19.48 | 484.8, 17.15 |
| 8 | 378.8, 17.65 | 389.4, 19.60 | 470.8, 18.12 |
| 9 | 391.4, 18.26 | 407.4, 19.17 | 465.1, 17.74 |
| 10 | 387.7, 18.08 | 396.6, 18.40 | 443.6, 18.21 |

A straight line's slope is Σ (T − T̄) y / Σ (T − T̄)², with the temperatures found, and its error is from the points' errors or their scatter, whichever is larger. With y = ln V the expansion is -0.62/57089 = -11 ± 256 × 10⁻⁶/K, and with y the enthalpy the heat capacity is 17204/57089 = 0.3014 meV/K per atom, or 3.50 ± 0.77 k.

## Structure

g(r) is the density of one element's atoms at a distance r from another's, over their mean density. It was gathered in steps of 0.05 Å, and is printed in steps of 0.1 Å from the first that isn't empty.

At 1180 K:

| r (Å) | Li–Li | Li–O | Li–Cr | Li–Cu | Li–Pa | O–O | O–Cr | O–Cu | O–Pa | Cr–Cr | Cr–Cu | Cr–Pa | Cu–Cu | Cu–Pa | Pa–Pa |
| --- | --- | --- | --- | --- | --- | --- | --- | --- | --- | --- | --- | --- | --- | --- | --- |
| 1.45 | 0 | 0 | 0 | 0 | 0 | 0 | 0.53 | 0 | 0 | 0 | 0 | 0 | 0 | 0 | 0 |
| 1.55 | 0 | 0.06 | 0 | 0 | 0 | 0 | 8.00 | 0.03 | 0 | 0 | 0 | 0 | 0 | 0 | 0 |
| 1.65 | 0 | 0.54 | 0 | 0 | 0 | 0 | 11.96 | 0.19 | 0 | 0 | 0 | 0 | 0 | 0 | 0 |
| 1.75 | 0 | 2.03 | 0 | 0 | 0 | 0 | 5.83 | 2.71 | 0 | 0 | 0 | 0 | 0 | 0 | 0 |
| 1.85 | 0 | 2.34 | 0 | 0 | 0 | 0 | 1.72 | 4.67 | 0.23 | 0 | 0 | 0 | 0 | 0 | 0 |
| 1.95 | 0 | 2.78 | 0 | 0 | 0 | 0 | 0.25 | 4.66 | 1.26 | 0 | 0 | 0 | 0 | 0 | 0 |
| 2.05 | 0 | 2.39 | 0 | 0 | 0 | 0 | 0.05 | 2.52 | 4.21 | 0 | 0 | 0 | 0 | 0 | 0 |
| 2.15 | 0 | 1.84 | 0 | 0 | 0 | 0.01 | 0.01 | 1.62 | 5.83 | 0 | 0 | 0 | 0 | 0 | 0 |
| 2.25 | 0 | 1.64 | 0 | 0 | 0 | 0.06 | 0 | 0.87 | 5.12 | 0 | 0 | 0 | 0 | 0 | 0 |
| 2.35 | 0 | 1.02 | 0.16 | 0 | 0 | 0.28 | 0 | 0.65 | 3.40 | 0 | 0 | 0 | 0 | 0 | 0 |
| 2.45 | 0 | 1.02 | 0.10 | 0.31 | 0 | 0.93 | 0.01 | 0.48 | 1.89 | 0 | 0.10 | 0 | 0 | 0 | 0 |
| 2.55 | 0.58 | 0.76 | 0.66 | 0.85 | 0 | 1.97 | 0.02 | 0.35 | 1.15 | 0 | 0.24 | 0 | 0 | 0 | 0 |
| 2.65 | 1.04 | 0.67 | 0.53 | 0.54 | 0 | 2.82 | 0.02 | 0.46 | 0.63 | 0 | 0.53 | 0 | 0.54 | 0 | 0 |
| 2.75 | 0.50 | 0.57 | 0.70 | 0.48 | 0 | 2.65 | 0.04 | 0.49 | 0.42 | 0.01 | 0.45 | 0 | 0.98 | 0 | 0 |
| 2.85 | 0.45 | 0.55 | 0.87 | 0 | 0 | 2.13 | 0.09 | 0.48 | 0.28 | 0.09 | 1.14 | 0.04 | 1.82 | 0.11 | 0 |
| 2.95 | 0.43 | 0.65 | 1.77 | 0.64 | 0 | 1.61 | 0.14 | 0.52 | 0.25 | 0.24 | 1.74 | 0.18 | 0.85 | 0.10 | 0 |
| 3.05 | 1.18 | 0.44 | 2.32 | 1.60 | 0.30 | 1.27 | 0.20 | 0.54 | 0.21 | 0.38 | 2.39 | 0.33 | 1.97 | 0.30 | 0 |
| 3.15 | 2.62 | 0.58 | 2.52 | 0.55 | 0 | 1.08 | 0.38 | 0.61 | 0.19 | 0.46 | 3.36 | 0.68 | 1.14 | 0.19 | 0 |
| 3.25 | 2.10 | 0.60 | 2.60 | 1.40 | 0.09 | 0.99 | 0.49 | 0.69 | 0.24 | 0.45 | 4.29 | 0.79 | 0 | 0.26 | 0 |
| 3.35 | 1.97 | 0.71 | 3.17 | 0.83 | 0.33 | 0.94 | 0.59 | 0.79 | 0.29 | 0.37 | 3.52 | 1.28 | 1.01 | 0.49 | 0.08 |
| 3.45 | 0.61 | 0.80 | 2.93 | 0.62 | 0.16 | 0.80 | 0.78 | 0.72 | 0.30 | 0.42 | 3.61 | 1.89 | 0.94 | 0.39 | 0.08 |
| 3.55 | 1.48 | 0.84 | 2.65 | 1.61 | 0.37 | 0.79 | 0.96 | 0.94 | 0.37 | 0.20 | 3.09 | 3.18 | 2.04 | 0.14 | 0 |
| 3.65 | 1.66 | 0.86 | 1.95 | 1.67 | 0.21 | 0.74 | 1.03 | 0.91 | 0.51 | 0.14 | 1.81 | 4.43 | 0.28 | 0.07 | 0.41 |
| 3.75 | 0.79 | 1.04 | 1.62 | 1.06 | 0.46 | 0.68 | 1.11 | 1.14 | 0.61 | 0.20 | 1.21 | 5.60 | 1.07 | 0.33 | 0.72 |
| 3.85 | 1.75 | 1.01 | 1.02 | 0.88 | 0.31 | 0.70 | 1.22 | 1.16 | 0.75 | 0.34 | 0.77 | 4.65 | 0.50 | 0.37 | 0.93 |
| 3.95 | 0.95 | 1.22 | 1.29 | 0.47 | 0.77 | 0.71 | 1.35 | 1.22 | 0.88 | 0.60 | 0.60 | 3.20 | 0.72 | 0.30 | 1.90 |
| 4.05 | 0.45 | 1.15 | 1.04 | 0.68 | 0.51 | 0.73 | 1.40 | 1.24 | 0.97 | 0.85 | 0.75 | 1.71 | 0.45 | 0.51 | 3.11 |
| 4.15 | 1.28 | 1.46 | 0.65 | 0.86 | 0.54 | 0.78 | 1.38 | 1.45 | 1.06 | 0.92 | 0.59 | 0.93 | 0.43 | 0.38 | 3.23 |
| 4.25 | 1.04 | 1.29 | 0.56 | 1.33 | 0.31 | 0.78 | 1.38 | 1.53 | 1.34 | 1.16 | 0.68 | 0.38 | 0.21 | 0.77 | 2.36 |
| 4.35 | 1.76 | 1.34 | 0.62 | 0.88 | 0.54 | 0.85 | 1.36 | 1.54 | 1.43 | 1.45 | 0.65 | 0.33 | 0.78 | 0.83 | 0.64 |
| 4.45 | 0.74 | 1.31 | 0.84 | 1.32 | 0.37 | 0.86 | 1.33 | 1.46 | 1.50 | 1.33 | 0.67 | 0.39 | 0.38 | 0.47 | 0.37 |
| 4.55 | 0.18 | 1.33 | 0.60 | 0.98 | 0.63 | 0.91 | 1.23 | 1.41 | 1.81 | 1.54 | 0.54 | 0.34 | 0.18 | 0.76 | 0.05 |
| 4.65 | 0.68 | 1.11 | 0.63 | 1.12 | 0.86 | 0.96 | 1.14 | 1.29 | 1.77 | 1.79 | 0.57 | 0.43 | 1.38 | 0.68 | 0.04 |
| 4.75 | 0.82 | 1.14 | 0.60 | 0.66 | 0.74 | 1.01 | 1.02 | 0.98 | 1.81 | 1.58 | 0.67 | 0.51 | 0.33 | 1.07 | 0 |
| 4.85 | 1.10 | 0.96 | 0.85 | 0.63 | 0.98 | 1.07 | 1.00 | 0.93 | 1.62 | 1.53 | 0.80 | 0.52 | 0.63 | 1.33 | 0.12 |
| 4.95 | 0.76 | 0.97 | 0.68 | 1.13 | 0.94 | 1.09 | 0.94 | 0.73 | 1.42 | 1.68 | 0.69 | 0.53 | 0.15 | 1.02 | 0.11 |
| 5.05 | 1.02 | 0.82 | 0.75 | 1.17 | 1.05 | 1.13 | 0.88 | 0.78 | 1.13 | 1.60 | 0.69 | 0.54 | 0.72 | 1.20 | 0.14 |
| 5.15 | 0.56 | 0.88 | 0.80 | 1.26 | 1.36 | 1.20 | 0.86 | 0.74 | 0.94 | 1.43 | 0.82 | 0.45 | 0.42 | 1.43 | 0.24 |
| 5.25 | 1.34 | 0.85 | 0.77 | 1.27 | 1.21 | 1.22 | 0.84 | 0.77 | 0.76 | 1.47 | 0.73 | 0.66 | 0.54 | 1.45 | 0.50 |
| 5.35 | 0.91 | 0.85 | 0.90 | 1.10 | 1.74 | 1.22 | 0.90 | 0.75 | 0.67 | 1.40 | 0.83 | 0.67 | 1.04 | 1.56 | 0.36 |
| 5.45 | 1.00 | 0.86 | 0.98 | 1.62 | 1.34 | 1.19 | 0.92 | 0.82 | 0.60 | 1.28 | 0.85 | 0.72 | 1.00 | 1.47 | 0.68 |
| 5.55 | 1.32 | 0.80 | 0.89 | 1.57 | 1.56 | 1.15 | 0.98 | 0.76 | 0.60 | 1.27 | 0.76 | 0.65 | 0.97 | 1.68 | 0.69 |
| 5.65 | 0.81 | 0.84 | 0.86 | 1.45 | 1.34 | 1.12 | 1.05 | 0.86 | 0.61 | 1.19 | 0.77 | 0.62 | 1.05 | 1.91 | 0.87 |
| 5.75 | 0.34 | 0.85 | 0.93 | 1.90 | 1.96 | 1.07 | 1.08 | 0.95 | 0.61 | 1.07 | 0.82 | 0.77 | 0.67 | 1.71 | 1.01 |
| 5.85 | 1.19 | 0.85 | 0.81 | 1.30 | 1.60 | 1.03 | 1.07 | 0.85 | 0.67 | 1.06 | 0.89 | 0.83 | 0.43 | 1.73 | 0.94 |
| 5.95 | 0.63 | 0.90 | 0.81 | 0.73 | 1.70 | 0.97 | 1.10 | 0.93 | 0.67 | 0.92 | 0.98 | 0.79 | 1.04 | 1.96 | 1.39 |

At 1340 K:

| r (Å) | Li–Li | Li–O | Li–Cr | Li–Cu | Li–Pa | O–O | O–Cr | O–Cu | O–Pa | Cr–Cr | Cr–Cu | Cr–Pa | Cu–Cu | Cu–Pa | Pa–Pa |
| --- | --- | --- | --- | --- | --- | --- | --- | --- | --- | --- | --- | --- | --- | --- | --- |
| 1.45 | 0 | 0 | 0 | 0 | 0 | 0 | 0.51 | 0 | 0 | 0 | 0 | 0 | 0 | 0 | 0 |
| 1.55 | 0 | 0 | 0 | 0 | 0 | 0 | 8.70 | 0.03 | 0 | 0 | 0 | 0 | 0 | 0 | 0 |
| 1.65 | 0 | 0.95 | 0 | 0 | 0 | 0 | 12.67 | 0.42 | 0 | 0 | 0 | 0 | 0 | 0 | 0 |
| 1.75 | 0 | 1.97 | 0 | 0 | 0 | 0 | 6.43 | 2.45 | 0.25 | 0 | 0 | 0 | 0 | 0 | 0 |
| 1.85 | 0 | 2.76 | 0 | 0 | 0 | 0 | 1.95 | 5.42 | 0.75 | 0 | 0 | 0 | 0 | 0 | 0 |
| 1.95 | 0 | 2.21 | 0 | 0 | 0 | 0 | 0.40 | 4.34 | 1.53 | 0 | 0 | 0 | 0 | 0 | 0 |
| 2.05 | 0 | 2.03 | 0 | 0 | 0 | 0 | 0.06 | 2.91 | 4.31 | 0 | 0 | 0 | 0 | 0 | 0 |
| 2.15 | 0 | 1.92 | 0 | 0 | 0 | 0.01 | 0.01 | 1.66 | 5.76 | 0 | 0 | 0 | 0 | 0 | 0 |
| 2.25 | 0 | 1.42 | 0 | 0 | 0 | 0.08 | 0.01 | 0.68 | 5.10 | 0 | 0 | 0 | 0 | 0 | 0 |
| 2.35 | 0 | 1.20 | 0.06 | 0 | 0 | 0.32 | 0 | 0.56 | 3.51 | 0 | 0 | 0 | 0 | 0 | 0 |
| 2.45 | 0 | 0.91 | 0.28 | 0 | 0 | 0.96 | 0.02 | 0.60 | 2.09 | 0 | 0.22 | 0 | 0 | 0 | 0 |
| 2.55 | 0.63 | 0.78 | 0.36 | 0 | 0 | 2.07 | 0.01 | 0.45 | 1.26 | 0 | 0.36 | 0 | 0.61 | 0 | 0 |
| 2.65 | 0 | 0.68 | 0.57 | 0.28 | 0 | 2.88 | 0.02 | 0.34 | 0.77 | 0 | 0.34 | 0 | 0.56 | 0 | 0 |
| 2.75 | 0 | 0.67 | 0.93 | 0 | 0 | 2.89 | 0.07 | 0.44 | 0.48 | 0.07 | 0.93 | 0 | 0.52 | 0 | 0 |
| 2.85 | 0 | 0.67 | 1.11 | 0.75 | 0 | 2.22 | 0.11 | 0.43 | 0.43 | 0.23 | 1.36 | 0 | 1.51 | 0 | 0 |
| 2.95 | 0.47 | 0.55 | 1.20 | 0.46 | 0 | 1.64 | 0.18 | 0.52 | 0.28 | 0.27 | 1.62 | 0.12 | 0.46 | 0 | 0 |
| 3.05 | 0 | 0.48 | 2.09 | 0 | 0.33 | 1.35 | 0.22 | 0.67 | 0.28 | 0.50 | 2.27 | 0.54 | 0.44 | 0.43 | 0 |
| 3.15 | 0.40 | 0.55 | 2.64 | 0.81 | 0.10 | 1.10 | 0.38 | 0.57 | 0.26 | 0.68 | 3.92 | 0.69 | 1.61 | 0.20 | 0 |
| 3.25 | 1.16 | 0.64 | 2.79 | 0.38 | 0.19 | 1.01 | 0.59 | 0.61 | 0.25 | 0.61 | 3.15 | 1.54 | 1.14 | 0.48 | 0 |
| 3.35 | 0 | 0.71 | 3.14 | 0.18 | 0.63 | 0.95 | 0.66 | 0.86 | 0.24 | 0.39 | 4.77 | 1.38 | 0.72 | 0.53 | 0 |
| 3.45 | 0.68 | 0.74 | 2.97 | 0.68 | 0.59 | 0.82 | 0.83 | 0.93 | 0.36 | 0.31 | 3.32 | 2.53 | 1.01 | 0.59 | 0 |
| 3.55 | 0.96 | 0.84 | 1.98 | 0.47 | 0.64 | 0.80 | 0.94 | 0.97 | 0.33 | 0.16 | 2.74 | 4.12 | 1.59 | 0.72 | 0.08 |
| 3.65 | 0.31 | 0.84 | 1.92 | 0 | 0.83 | 0.77 | 1.08 | 0.90 | 0.60 | 0.15 | 1.34 | 5.24 | 0.31 | 0.91 | 0.30 |
| 3.75 | 0.28 | 0.88 | 1.51 | 0.71 | 0.64 | 0.71 | 1.13 | 1.08 | 0.73 | 0.29 | 1.10 | 5.57 | 0.57 | 1.43 | 1.07 |
| 3.85 | 0.54 | 1.10 | 1.20 | 0.41 | 0.95 | 0.70 | 1.20 | 1.05 | 0.87 | 0.32 | 0.79 | 4.52 | 0.27 | 0.48 | 0.54 |
| 3.95 | 0.26 | 1.18 | 0.80 | 0.52 | 0.84 | 0.72 | 1.26 | 1.29 | 1.03 | 0.67 | 0.75 | 2.91 | 0.52 | 0.65 | 1.94 |
| 4.05 | 0.50 | 1.21 | 1.05 | 1.11 | 0.86 | 0.72 | 1.32 | 1.25 | 1.16 | 0.72 | 0.84 | 1.41 | 0.74 | 0.49 | 2.64 |
| 4.15 | 0.24 | 1.43 | 0.62 | 0.70 | 0.64 | 0.74 | 1.34 | 1.31 | 1.17 | 0.99 | 0.82 | 0.77 | 0.70 | 0.70 | 2.70 |
| 4.25 | 0.89 | 1.33 | 0.80 | 0.56 | 0.50 | 0.79 | 1.36 | 1.54 | 1.43 | 1.15 | 0.65 | 0.50 | 0.67 | 0.56 | 1.51 |
| 4.35 | 0.85 | 1.28 | 0.69 | 0.32 | 0.75 | 0.84 | 1.35 | 1.43 | 1.52 | 1.38 | 0.55 | 0.31 | 0.85 | 0.69 | 0.43 |
| 4.45 | 0.81 | 1.38 | 0.61 | 1.12 | 0.86 | 0.85 | 1.31 | 1.43 | 1.54 | 1.32 | 0.73 | 0.35 | 0.60 | 0.76 | 0.15 |
| 4.55 | 0.98 | 1.17 | 0.68 | 0.58 | 0.78 | 0.91 | 1.22 | 1.28 | 1.63 | 1.57 | 0.52 | 0.40 | 0.96 | 0.92 | 0.10 |
| 4.65 | 1.13 | 1.12 | 0.81 | 0.56 | 0.79 | 0.94 | 1.09 | 1.12 | 1.76 | 1.52 | 0.68 | 0.29 | 1.86 | 0.60 | 0.09 |
| 4.75 | 0.36 | 1.03 | 0.66 | 1.16 | 0.85 | 0.97 | 1.01 | 1.05 | 1.76 | 1.52 | 0.74 | 0.52 | 1.26 | 0.72 | 0.13 |
| 4.85 | 0.69 | 0.92 | 0.77 | 1.11 | 1.54 | 1.03 | 0.99 | 0.82 | 1.65 | 1.70 | 0.67 | 0.64 | 0.17 | 1.07 | 0.30 |
| 4.95 | 0.65 | 0.89 | 0.64 | 0.74 | 0.74 | 1.11 | 0.89 | 0.73 | 1.46 | 1.57 | 0.64 | 0.49 | 0.99 | 1.03 | 0.04 |
| 5.05 | 0.95 | 0.78 | 0.64 | 0.86 | 1.07 | 1.14 | 0.86 | 0.74 | 1.17 | 1.32 | 0.67 | 0.59 | 0.16 | 1.26 | 0.23 |
| 5.15 | 0.76 | 0.79 | 0.72 | 0.91 | 1.22 | 1.20 | 0.89 | 0.79 | 0.98 | 1.43 | 0.61 | 0.60 | 1.07 | 1.03 | 0.30 |
| 5.25 | 1.75 | 0.75 | 0.79 | 0.95 | 1.35 | 1.18 | 0.87 | 0.77 | 0.75 | 1.34 | 0.91 | 0.76 | 1.02 | 1.02 | 0.47 |
| 5.35 | 0.28 | 0.81 | 0.75 | 0.99 | 1.90 | 1.20 | 0.91 | 0.77 | 0.67 | 1.23 | 0.74 | 0.81 | 0.56 | 1.48 | 0.32 |
| 5.45 | 0.27 | 0.88 | 0.73 | 1.90 | 1.53 | 1.19 | 0.95 | 0.82 | 0.58 | 1.28 | 0.58 | 0.89 | 0.54 | 1.46 | 1.12 |
| 5.55 | 0.91 | 0.88 | 0.86 | 1.18 | 1.67 | 1.16 | 1.00 | 0.83 | 0.63 | 1.13 | 0.81 | 0.75 | 0.65 | 1.41 | 0.82 |
| 5.65 | 0.76 | 0.88 | 0.77 | 1.14 | 1.61 | 1.11 | 1.03 | 0.72 | 0.65 | 1.09 | 0.77 | 0.78 | 1.27 | 1.90 | 1.07 |
| 5.75 | 1.10 | 0.92 | 0.79 | 0.85 | 1.64 | 1.08 | 1.05 | 0.71 | 0.65 | 0.99 | 0.81 | 0.80 | 0.49 | 1.52 | 1.28 |
| 5.85 | 1.53 | 0.93 | 0.75 | 1.30 | 1.53 | 1.03 | 1.07 | 0.88 | 0.68 | 1.10 | 0.83 | 0.82 | 0.59 | 1.47 | 1.21 |
| 5.95 | 1.03 | 0.87 | 0.78 | 1.37 | 1.34 | 0.99 | 1.07 | 0.92 | 0.71 | 1.08 | 0.80 | 0.80 | 0.91 | 1.37 | 1.14 |

At 1510 K:

| r (Å) | Li–Li | Li–O | Li–Cr | Li–Cu | Li–Pa | O–O | O–Cr | O–Cu | O–Pa | Cr–Cr | Cr–Cu | Cr–Pa | Cu–Cu | Cu–Pa | Pa–Pa |
| --- | --- | --- | --- | --- | --- | --- | --- | --- | --- | --- | --- | --- | --- | --- | --- |
| 1.45 | 0 | 0 | 0 | 0 | 0 | 0 | 0.61 | 0 | 0 | 0 | 0 | 0 | 0 | 0 | 0 |
| 1.55 | 0 | 0 | 0 | 0 | 0 | 0 | 8.10 | 0 | 0 | 0 | 0 | 0 | 0 | 0 | 0 |
| 1.65 | 0 | 0.55 | 0 | 0 | 0 | 0 | 11.62 | 0.52 | 0 | 0 | 0 | 0 | 0 | 0 | 0 |
| 1.75 | 0 | 1.42 | 0 | 0 | 0 | 0 | 6.03 | 2.59 | 0.29 | 0 | 0 | 0 | 0 | 0 | 0 |
| 1.85 | 0 | 2.18 | 0 | 0 | 0 | 0 | 1.93 | 4.35 | 1.59 | 0 | 0 | 0 | 0 | 0 | 0 |
| 1.95 | 0 | 2.58 | 0 | 0 | 0 | 0 | 0.48 | 4.07 | 1.88 | 0 | 0 | 0 | 0 | 0 | 0 |
| 2.05 | 0 | 2.20 | 0 | 0 | 0 | 0.01 | 0.10 | 2.50 | 3.06 | 0 | 0 | 0 | 0 | 0 | 0 |
| 2.15 | 0 | 1.97 | 0 | 0 | 0 | 0.03 | 0.03 | 1.53 | 4.32 | 0 | 0 | 0 | 0 | 0 | 0 |
| 2.25 | 0.73 | 1.53 | 0 | 0 | 0 | 0.13 | 0.01 | 1.22 | 4.14 | 0 | 0 | 0 | 0 | 0 | 0 |
| 2.35 | 0 | 1.16 | 0.06 | 0.34 | 0 | 0.43 | 0.01 | 0.76 | 3.24 | 0 | 0.17 | 0 | 0 | 0 | 0 |
| 2.45 | 0 | 1.00 | 0.32 | 0.31 | 0 | 1.04 | 0.02 | 0.49 | 2.46 | 0 | 0.26 | 0 | 0.62 | 0 | 0 |
| 2.55 | 0 | 0.87 | 0.34 | 0.29 | 0 | 2.02 | 0.02 | 0.54 | 1.40 | 0 | 0.44 | 0 | 0 | 0 | 0 |
| 2.65 | 0 | 0.61 | 0.90 | 0.54 | 0 | 2.63 | 0.04 | 0.54 | 0.98 | 0.03 | 0.63 | 0 | 0.55 | 0 | 0 |
| 2.75 | 0 | 0.65 | 1.00 | 0.26 | 0 | 2.62 | 0.07 | 0.44 | 0.73 | 0.03 | 0.92 | 0 | 0.51 | 0 | 0 |
| 2.85 | 0 | 0.76 | 1.20 | 1.40 | 0.23 | 2.11 | 0.13 | 0.52 | 0.52 | 0.12 | 1.13 | 0 | 0.94 | 0.11 | 0 |
| 2.95 | 0.89 | 0.62 | 1.71 | 1.09 | 0.21 | 1.63 | 0.20 | 0.36 | 0.33 | 0.36 | 1.42 | 0.14 | 0.87 | 0.21 | 0 |
| 3.05 | 1.63 | 0.62 | 1.95 | 1.02 | 0.10 | 1.26 | 0.33 | 0.50 | 0.35 | 0.66 | 2.01 | 0.75 | 0.40 | 0.71 | 0 |
| 3.15 | 0.38 | 0.57 | 1.67 | 0 | 0.57 | 1.12 | 0.41 | 0.61 | 0.29 | 0.95 | 2.20 | 0.81 | 0.38 | 0.86 | 0 |
| 3.25 | 0.71 | 0.70 | 2.40 | 0.54 | 0.45 | 0.96 | 0.60 | 0.55 | 0.27 | 0.91 | 3.51 | 1.25 | 0.71 | 0.98 | 0 |
| 3.35 | 0 | 0.64 | 2.94 | 1.01 | 0.93 | 0.93 | 0.63 | 0.69 | 0.41 | 0.75 | 3.24 | 1.46 | 0.69 | 1.10 | 0 |
| 3.45 | 0.97 | 0.77 | 2.24 | 2.22 | 0.88 | 0.82 | 0.83 | 0.83 | 0.38 | 0.50 | 3.04 | 2.03 | 0.63 | 0.96 | 0.08 |
| 3.55 | 0.31 | 0.92 | 2.41 | 1.06 | 0.98 | 0.77 | 0.95 | 1.00 | 0.40 | 0.29 | 2.26 | 2.73 | 0.60 | 1.21 | 0.37 |
| 3.65 | 0 | 0.95 | 1.79 | 1.13 | 0.92 | 0.78 | 1.08 | 0.87 | 0.53 | 0.23 | 1.67 | 4.09 | 0.58 | 1.36 | 0.21 |
| 3.75 | 0.81 | 0.95 | 1.51 | 2.02 | 1.22 | 0.75 | 1.09 | 0.92 | 0.62 | 0.30 | 1.22 | 4.21 | 0.54 | 1.42 | 0.61 |
| 3.85 | 0.25 | 1.02 | 1.23 | 0.51 | 0.71 | 0.73 | 1.24 | 1.24 | 0.84 | 0.47 | 0.81 | 4.01 | 0.51 | 1.03 | 1.54 |
| 3.95 | 1.46 | 1.05 | 0.99 | 1.58 | 1.10 | 0.74 | 1.28 | 1.13 | 0.85 | 0.51 | 0.87 | 3.07 | 0.73 | 0.61 | 2.06 |
| 4.05 | 1.62 | 1.17 | 0.89 | 0.69 | 0.52 | 0.74 | 1.30 | 1.20 | 0.95 | 0.80 | 0.66 | 1.91 | 1.15 | 0.69 | 1.90 |
| 4.15 | 0.67 | 1.17 | 1.08 | 1.10 | 0.55 | 0.73 | 1.40 | 1.35 | 1.11 | 0.97 | 0.62 | 1.06 | 0.44 | 0.49 | 1.93 |
| 4.25 | 1.69 | 1.29 | 0.58 | 1.47 | 0.95 | 0.79 | 1.31 | 1.23 | 1.23 | 1.14 | 0.65 | 0.75 | 0.84 | 0.16 | 1.53 |
| 4.35 | 0.79 | 1.46 | 0.86 | 1.51 | 0.70 | 0.83 | 1.32 | 1.37 | 1.31 | 1.33 | 0.62 | 0.55 | 0.40 | 0.55 | 0.50 |
| 4.45 | 0.58 | 1.23 | 0.82 | 1.73 | 0.53 | 0.88 | 1.26 | 1.29 | 1.53 | 1.25 | 0.60 | 0.50 | 0.58 | 0.34 | 0.53 |
| 4.55 | 0.55 | 1.25 | 0.95 | 0.92 | 0.64 | 0.90 | 1.16 | 1.38 | 1.48 | 1.38 | 0.90 | 0.43 | 0.19 | 0.60 | 0.14 |
| 4.65 | 0.53 | 1.14 | 0.66 | 1.67 | 0.66 | 0.96 | 1.13 | 1.27 | 1.63 | 1.54 | 0.51 | 0.48 | 0.88 | 0.44 | 0.22 |
| 4.75 | 0.51 | 1.10 | 0.91 | 1.77 | 0.72 | 1.01 | 0.96 | 1.09 | 1.65 | 1.37 | 0.80 | 0.60 | 0.34 | 0.38 | 0.21 |
| 4.85 | 0.65 | 1.09 | 0.79 | 1.13 | 0.73 | 1.06 | 0.94 | 0.89 | 1.64 | 1.30 | 0.77 | 0.47 | 0.81 | 0.61 | 0.24 |
| 4.95 | 0.62 | 0.98 | 0.83 | 1.01 | 1.05 | 1.11 | 0.88 | 0.90 | 1.34 | 1.40 | 0.76 | 0.61 | 1.08 | 0.70 | 0.43 |
| 5.05 | 0.90 | 0.88 | 0.90 | 1.26 | 0.93 | 1.13 | 0.88 | 0.84 | 1.16 | 1.30 | 0.93 | 0.72 | 0.45 | 0.79 | 0.33 |
| 5.15 | 0.71 | 0.91 | 0.81 | 1.36 | 1.25 | 1.16 | 0.88 | 0.75 | 1.00 | 1.37 | 1.07 | 0.64 | 0.58 | 0.47 | 0.36 |
| 5.25 | 0.55 | 0.90 | 0.84 | 1.31 | 1.00 | 1.18 | 0.88 | 0.85 | 0.84 | 1.18 | 0.98 | 0.82 | 0.96 | 0.59 | 0.41 |
| 5.35 | 0.53 | 0.82 | 0.94 | 1.27 | 0.76 | 1.14 | 0.93 | 0.82 | 0.78 | 1.23 | 1.04 | 0.71 | 1.20 | 1.06 | 0.77 |
| 5.45 | 1.02 | 0.84 | 0.91 | 1.02 | 1.28 | 1.17 | 0.95 | 0.80 | 0.74 | 1.20 | 0.91 | 0.78 | 0.64 | 1.31 | 0.42 |
| 5.55 | 1.48 | 0.88 | 0.84 | 1.11 | 1.20 | 1.12 | 0.96 | 0.85 | 0.68 | 1.13 | 1.02 | 0.85 | 0.86 | 1.30 | 0.80 |
| 5.65 | 0.84 | 0.84 | 0.91 | 1.01 | 1.40 | 1.09 | 1.04 | 0.80 | 0.72 | 1.21 | 0.89 | 0.88 | 0.36 | 1.07 | 0.98 |
| 5.75 | 0.81 | 0.92 | 1.06 | 1.37 | 1.04 | 1.04 | 1.03 | 0.82 | 0.74 | 1.00 | 1.08 | 0.81 | 0.34 | 1.12 | 1.29 |
| 5.85 | 0.66 | 0.88 | 0.92 | 1.44 | 1.36 | 1.02 | 1.03 | 0.88 | 0.70 | 0.96 | 0.93 | 0.94 | 1.00 | 1.22 | 1.36 |
| 5.95 | 0.86 | 0.94 | 0.85 | 1.13 | 1.18 | 0.99 | 1.06 | 0.92 | 0.71 | 0.96 | 1.05 | 0.85 | 0.11 | 1.31 | 1.31 |

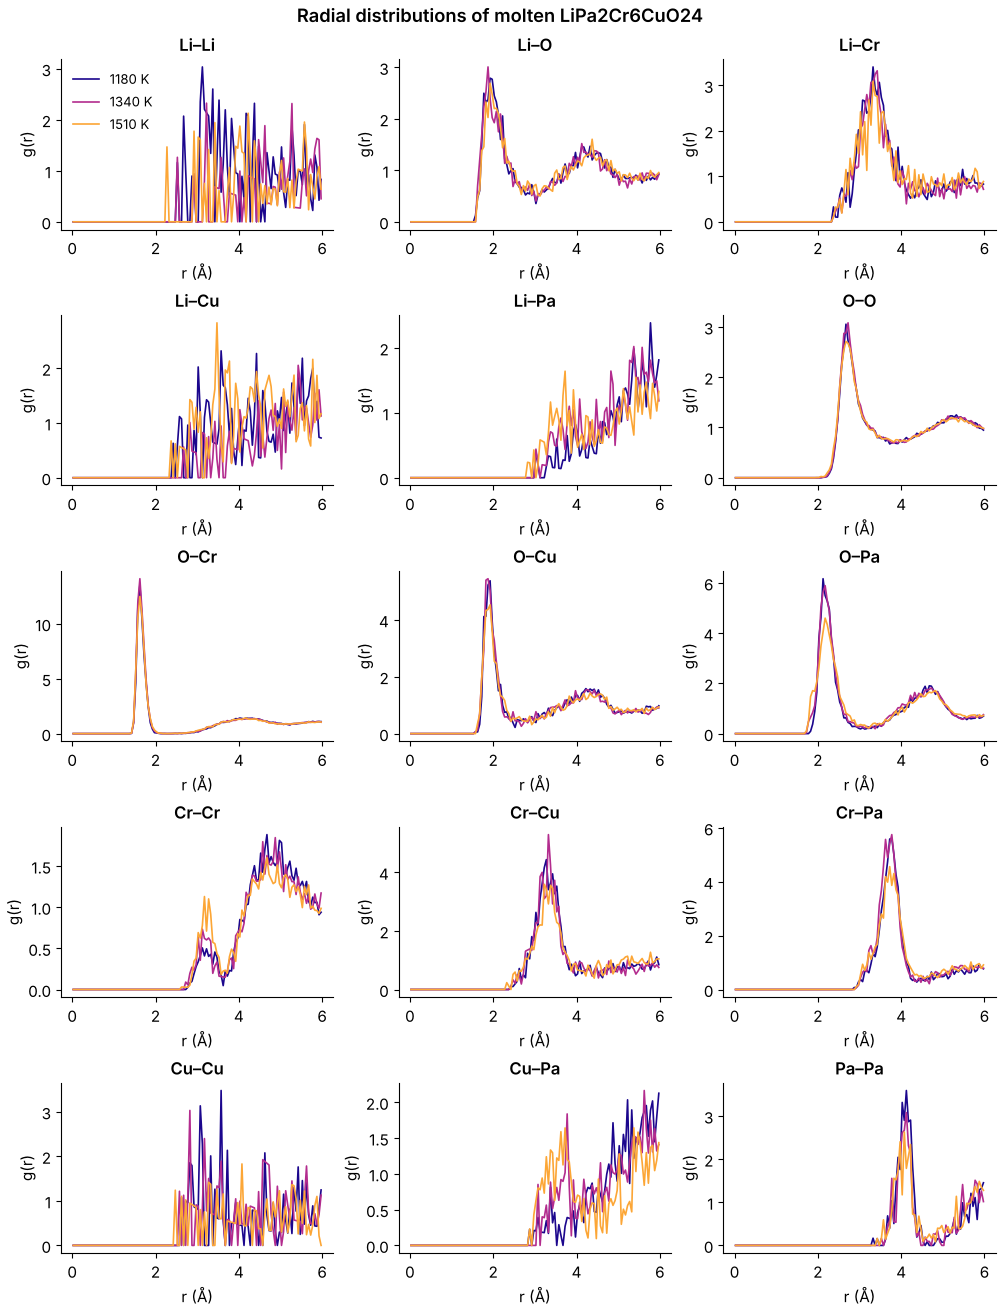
The radial distribution of each pair of elements in molten LiPa2Cr6CuO24, at 1180, 1340 and 1510 K.

The number of neighbours is the integral of 4πr²ρ g(r) out to the minimum after the first peak, on the finer steps. A peak under 0.8 doesn't count, and a pair is left out unless g(r), smoothed, then falls to under 1 and under 0.6 of the peak within the range gathered.

| T (K) | Pair | Peak (Å) | Height | Minimum (Å) | Of the second round the first | Of the first round the second |
| --- | --- | --- | --- | --- | --- | --- |
| 1180 | Li–Li | 2.68 | 2.1 | 2.85 | 0.03 | 0.03 |
| 1340 | Li–Li | 3.23 | 2.3 | 3.40 | 0.05 | 0.05 |
| 1510 | Li–Li | 2.93 | 1.8 | 3.65 | 0.11 | 0.11 |
| 1180 | Li–O | 1.93 | 2.8 | 3.05 | 4.66 | 0.19 |
| 1340 | Li–O | 1.88 | 3.0 | 3.05 | 4.26 | 0.18 |
| 1510 | Li–O | 1.93 | 2.7 | 3.15 | 4.83 | 0.20 |
| 1180 | Li–Cr | 3.33 | 3.4 | 4.25 | 4.27 | 0.71 |
| 1340 | Li–Cr | 3.43 | 3.3 | 5.05 | 5.16 | 0.86 |
| 1510 | Li–Cr | 3.33 | 3.1 | 4.30 | 3.95 | 0.66 |
| 1180 | Li–Cu | 3.58 | 2.3 | 3.95 | 0.31 | 0.31 |
| 1340 | Li–Cu | 4.03 | 1.2 | 4.35 | 0.21 | 0.21 |
| 1510 | Li–Cu | 2.83 | 1.4 | 3.20 | 0.09 | 0.09 |
| 1510 | Li–Pa | 3.73 | 1.6 | 4.10 | 0.48 | 0.24 |
| 1180 | O–O | 2.68 | 3.1 | 3.85 | 9.21 | 9.21 |
| 1340 | O–O | 2.73 | 3.1 | 3.85 | 8.77 | 8.77 |
| 1510 | O–O | 2.68 | 2.7 | 4.05 | 10.24 | 10.24 |
| 1180 | O–Cr | 1.62 | 13.5 | 2.30 | 1.00 | 4.00 |
| 1340 | O–Cr | 1.62 | 14.1 | 2.35 | 1.00 | 4.00 |
| 1510 | O–Cr | 1.62 | 12.5 | 2.30 | 1.00 | 4.00 |
| 1180 | O–Cu | 1.93 | 5.4 | 2.55 | 0.15 | 3.72 |
| 1340 | O–Cu | 1.88 | 5.4 | 2.70 | 0.16 | 3.74 |
| 1510 | O–Cu | 1.93 | 4.5 | 2.95 | 0.18 | 4.35 |
| 1180 | O–Pa | 2.12 | 6.2 | 3.10 | 0.55 | 6.57 |
| 1340 | O–Pa | 2.18 | 5.9 | 3.25 | 0.56 | 6.66 |
| 1510 | O–Pa | 2.18 | 4.6 | 3.20 | 0.56 | 6.75 |
| 1510 | Cr–Cr | 3.18 | 1.1 | 3.65 | 0.62 | 0.62 |
| 1180 | Cr–Cu | 3.28 | 4.4 | 4.65 | 0.84 | 5.06 |
| 1340 | Cr–Cu | 3.33 | 5.3 | 4.55 | 0.76 | 4.54 |
| 1510 | Cr–Cu | 3.23 | 3.6 | 4.40 | 0.68 | 4.10 |
| 1180 | Cr–Pa | 3.78 | 5.6 | 4.40 | 1.76 | 5.28 |
| 1340 | Cr–Pa | 3.78 | 5.8 | 4.60 | 1.79 | 5.36 |
| 1510 | Cr–Pa | 3.73 | 4.6 | 4.60 | 1.74 | 5.23 |
| 1180 | Cu–Cu | 3.08 | 3.1 | 3.30 | 0.13 | 0.13 |
| 1340 | Cu–Cu | 2.83 | 3.0 | 3.00 | 0.06 | 0.06 |
| 1510 | Cu–Cu | 2.83 | 1.0 | 3.15 | 0.06 | 0.06 |
| 1340 | Cu–Pa | 3.78 | 1.8 | 4.00 | 0.33 | 0.16 |
| 1510 | Cu–Pa | 3.73 | 1.6 | 4.25 | 0.63 | 0.32 |
| 1180 | Pa–Pa | 4.12 | 3.6 | 4.75 | 0.99 | 0.99 |
| 1340 | Pa–Pa | 4.12 | 3.1 | 4.55 | 0.73 | 0.73 |
| 1510 | Pa–Pa | 4.08 | 2.6 | 4.65 | 0.79 | 0.79 |

## Diffusion

The mean squared displacement of Li, in Å²:

| Time (ps) | 1180 K | 1340 K | 1510 K |
| --- | --- | --- | --- |
| 0.1 | 1.35 | 1.59 | 1.80 |
| 0.2 | 2.22 | 2.76 | 3.24 |
| 0.3 | 2.86 | 3.64 | 4.43 |
| 0.5 | 3.84 | 5.16 | 6.26 |
| 0.7 | 4.83 | 6.53 | 7.91 |
| 1.1 | 6.53 | 9.05 | 10.43 |
| 1.7 | 8.27 | 12.91 | 13.76 |
| 2.5 | 11.00 | 18.28 | 18.62 |
| 3.8 | 14.24 | 25.00 | 25.58 |
| 5.0 | 16.56 | 30.29 | 31.66 |
| 6.2 | 19.67 | 36.81 | 36.03 |
| 7.5 | 23.63 | 48.11 | 43.33 |
| 8.8 | 25.50 | 62.28 | 46.74 |
| 10.0 | 27.28 | 73.16 | 49.12 |

The mean squared displacement of O, in Å²:

| Time (ps) | 1180 K | 1340 K | 1510 K |
| --- | --- | --- | --- |
| 0.1 | 0.44 | 0.49 | 0.55 |
| 0.2 | 0.83 | 0.95 | 1.06 |
| 0.3 | 1.08 | 1.30 | 1.44 |
| 0.5 | 1.42 | 1.83 | 2.01 |
| 0.7 | 1.64 | 2.16 | 2.44 |
| 1.1 | 1.98 | 2.63 | 3.14 |
| 1.7 | 2.38 | 3.13 | 4.02 |
| 2.5 | 2.87 | 3.78 | 4.95 |
| 3.8 | 3.49 | 4.74 | 6.38 |
| 5.0 | 4.04 | 5.55 | 7.46 |
| 6.2 | 4.42 | 6.03 | 8.39 |
| 7.5 | 4.73 | 6.46 | 9.27 |
| 8.8 | 4.89 | 7.00 | 10.47 |
| 10.0 | 5.19 | 7.30 | 11.38 |

The mean squared displacement of Cr, in Å²:

| Time (ps) | 1180 K | 1340 K | 1510 K |
| --- | --- | --- | --- |
| 0.1 | 0.17 | 0.19 | 0.22 |
| 0.2 | 0.38 | 0.44 | 0.49 |
| 0.3 | 0.52 | 0.65 | 0.70 |
| 0.5 | 0.70 | 0.96 | 1.04 |
| 0.7 | 0.79 | 1.13 | 1.28 |
| 1.1 | 0.93 | 1.35 | 1.62 |
| 1.7 | 1.09 | 1.54 | 2.07 |
| 2.5 | 1.36 | 1.86 | 2.57 |
| 3.8 | 1.63 | 2.36 | 3.39 |
| 5.0 | 1.92 | 2.85 | 4.15 |
| 6.2 | 2.04 | 3.07 | 4.74 |
| 7.5 | 2.20 | 3.25 | 5.43 |
| 8.8 | 2.22 | 3.42 | 6.33 |
| 10.0 | 2.43 | 3.55 | 7.11 |

The mean squared displacement of Cu, in Å²:

| Time (ps) | 1180 K | 1340 K | 1510 K |
| --- | --- | --- | --- |
| 0.1 | 0.31 | 0.34 | 0.38 |
| 0.2 | 0.75 | 0.86 | 0.97 |
| 0.3 | 1.09 | 1.32 | 1.47 |
| 0.5 | 1.56 | 1.99 | 2.35 |
| 0.7 | 1.92 | 2.52 | 3.06 |
| 1.1 | 2.41 | 3.60 | 4.38 |
| 1.7 | 3.13 | 4.73 | 6.25 |
| 2.5 | 3.96 | 5.80 | 8.45 |
| 3.8 | 5.29 | 7.62 | 11.78 |
| 5.0 | 6.54 | 10.00 | 13.68 |
| 6.2 | 7.37 | 12.27 | 15.48 |
| 7.5 | 7.71 | 14.67 | 18.12 |
| 8.8 | 7.69 | 16.73 | 19.16 |
| 10.0 | 7.48 | 18.64 | 21.50 |

The mean squared displacement of Pa, in Å²:

| Time (ps) | 1180 K | 1340 K | 1510 K |
| --- | --- | --- | --- |
| 0.1 | 0.08 | 0.10 | 0.11 |
| 0.2 | 0.21 | 0.25 | 0.28 |
| 0.3 | 0.31 | 0.39 | 0.45 |
| 0.5 | 0.42 | 0.57 | 0.70 |
| 0.7 | 0.48 | 0.66 | 0.86 |
| 1.1 | 0.55 | 0.74 | 1.08 |
| 1.7 | 0.57 | 0.81 | 1.36 |
| 2.5 | 0.66 | 0.92 | 1.71 |
| 3.8 | 0.70 | 1.17 | 2.22 |
| 5.0 | 0.82 | 1.22 | 2.80 |
| 6.2 | 0.86 | 1.40 | 3.25 |
| 7.5 | 0.95 | 1.37 | 4.04 |
| 8.8 | 0.94 | 1.37 | 4.63 |
| 10.0 | 1.05 | 1.54 | 5.41 |

D is a sixth of the slope between a tenth and four tenths of the run, with an error from resampling the atoms. The table has it in 10⁻⁵ cm²/s, which is a tenth of an Å²/ps.

| Element | 1180 K | 1340 K | 1510 K |
| --- | --- | --- | --- |
| Li | 3.73 ± 1.12 | 12.25 ± 3.47 | 6.93 ± 1.99 |
| O | 0.50 ± 0.04 | 0.76 ± 0.07 | 1.39 ± 0.10 |
| Cr | under 0.22 ± 0.05 | under 0.36 ± 0.07 | 0.99 ± 0.13 |
| Cu | 0.79 ± 0.54 | 2.92 ± 1.56 | 2.78 ± 0.70 |
| Pa | under 0.09 ± 0.03 | under 0.11 ± 0.06 | 0.82 ± 0.17 |

At 1180 and 1340 K some element had moved under 2 Å by the end of that stretch. The melt is then too thick, or too near a glass, for a viscosity from a run this short, and the small values of D are upper limits.

No ionic conductivity is given for a run that isn't fluid, or in which 3% of the anions or more are bonded to one another.

## Ionic conductivity

If the ions moved independently with their nominal charges, σ would be Σ N q² D / (V kT), which is 16.02 S/cm when q is in e, D in Å²/ps, V in Å³ and kT in eV. At 1510 K that is 16.02 × (4 × 1² × 0.6927 + 96 × 2² × 0.1394 + 24 × 6² × 0.0989 + 4 × 1² × 0.2779 + 8 × 5² × 0.0817)/(2406 × 0.1301) = 8.15 S/cm. Ions that are bound in a complex move together and carry less. So the second value uses the growth of the squared total dipole, Σ q r, between 1 and 3 ps, in the place of 6 t Σ N q² D. Its error is from five blocks.

| T (K) | Independent (S/cm) | Dipole's growth over 6 t V (e²/Å ps) | Together (S/cm) |
| --- | --- | --- | --- |
| 1510 | 8.15 ± 0.65 | 7.12e-3 ± 1.95e-3 | 0.88 ± 0.24 |

## Viscosity

The viscosity is V/kT times the integral of a shear stress's correlation with itself. Five independent shear stresses were followed, each in two halves of the run, and the error is the standard error of those ten. The table has the integral in mPa s against its upper limit.

| Limit (ps) | 1180 K | 1340 K | 1510 K |
| --- | --- | --- | --- |
| 0.2 | 2.06 ± 0.27 | 1.72 ± 0.17 | 1.40 ± 0.08 |
| 0.4 | 3.04 ± 0.57 | 2.39 ± 0.33 | 1.74 ± 0.14 |
| 0.6 | 4.11 ± 0.85 | 3.08 ± 0.48 | 2.10 ± 0.22 |
| 0.8 | 5.07 ± 1.10 | 3.57 ± 0.58 | 2.43 ± 0.32 |
| 1.0 | 6.05 ± 1.36 | 3.93 ± 0.70 | 2.71 ± 0.39 |
| 1.2 | 6.83 ± 1.57 | 4.38 ± 0.79 | 3.01 ± 0.48 |
| 1.4 | 7.48 ± 1.80 | 4.88 ± 0.93 | 3.22 ± 0.59 |
| 1.6 | 8.25 ± 2.01 | 5.31 ± 1.07 | 3.34 ± 0.70 |
| 1.8 | 8.98 ± 2.22 | 5.65 ± 1.19 | 3.48 ± 0.82 |
| 2.0 | 9.60 ± 2.46 | 5.86 ± 1.34 | 3.64 ± 0.91 |
| 2.2 | 10.02 ± 2.63 | 6.18 ± 1.46 | 3.89 ± 1.00 |
| 2.4 | 10.56 ± 2.89 | 6.34 ± 1.58 | 3.87 ± 1.13 |
| 2.6 | 11.11 ± 3.13 | 6.54 ± 1.71 | 3.80 ± 1.25 |
| 2.8 | 11.69 ± 3.31 | 6.67 ± 1.80 | 3.88 ± 1.33 |
| 3.0 | 12.17 ± 3.56 | 6.62 ± 1.92 | 3.93 ± 1.43 |
| 3.2 | 12.67 ± 3.70 | 6.69 ± 2.05 | 4.01 ± 1.52 |
| 3.4 | 13.24 ± 3.83 | 6.76 ± 2.09 | 3.97 ± 1.61 |
| 3.6 | 13.53 ± 3.95 | 6.62 ± 2.21 | 4.00 ± 1.73 |
| 3.8 | 13.83 ± 4.09 | 6.64 ± 2.30 | 4.01 ± 1.85 |
| 4.0 | 14.36 ± 4.17 | 6.71 ± 2.37 | 3.97 ± 1.94 |

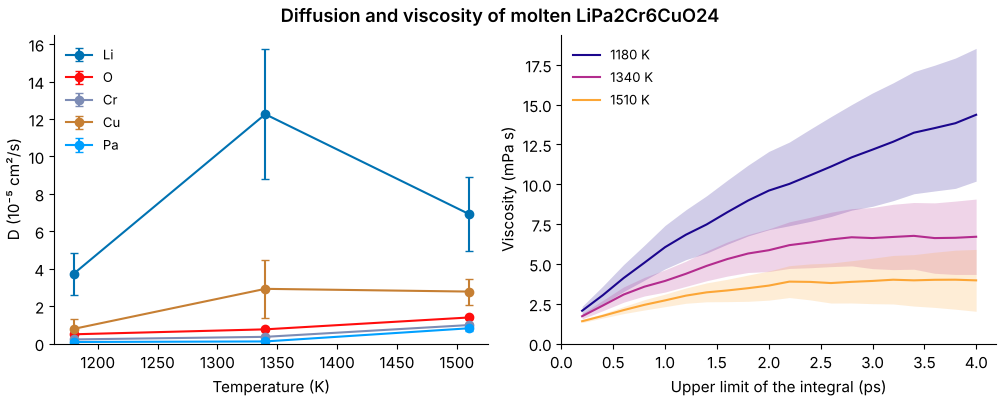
Each element's diffusion coefficient in molten LiPa2Cr6CuO24 against temperature (left), and the Green–Kubo integral of its shear stress with its standard error (right). Its noise grows with the limit, so a viscosity is read from the first stretch that rises by under 15%, if there is one, and leaves out any later drift.

Noise grows with the limit, so the value taken is the mean over the first stretch, from 0.6, 1, 1.4 or 2 ps to twice that, in which the integral rises by under 15%. Half that stretch's change is added to its error in quadrature. Failing such a stretch the last is used, and gives only a lower limit if the rise is larger than the error. At 1180 K it is not resolved. At 1340 K it is not resolved. At 1510 K it is 3.91 ± 1.44 mPa s, from 2 to 4 ps.
